# The search for the structures of Yb8Sm4Eu15 (part 6 of 6)

Yb8Sm4Eu15 is treated as an alloy, with no charges. A search relaxed 39269 starts, in cells of up to 54 atoms, and found 5059 distinct states, numbered from the lowest. These energies come from a learned interatomic potential, not from DFT, and are for static structures at zero pressure. They are in meV per atom above the lowest state. A structure is given by its space group, its conventional cell in Å and degrees, and one atom of each site, with its Wyckoff position and fractional coordinates. Wave vectors and meshes refer to the primitive cell that was calculated, which isn't always the one printed. An atom's neighbours are those within 1.2 times the distance of its nearest, with each distance scaled by the two atoms' covalent radii, and any within the sum of those radii.

## The low-lying structures

S142, with 54 atoms in the cell that was calculated:
P1; a 3.853, b 6.667, c 84.690, α 90.8, β 91.3, γ 90.0
Yb 0.178 0.994 0.369
Yb 0.327 0.045 0.667
Yb 0.216 0.007 0.442
Yb 0.750 0.520 0.517
Yb 0.308 0.371 0.630
Yb 0.047 0.616 0.104
Yb 0.008 0.604 0.029
Yb 0.233 0.348 0.480
Yb 0.931 0.579 0.877
Yb 0.620 0.477 0.255
Yb 0.159 0.322 0.331
Yb 0.028 0.278 0.067
Yb 0.912 0.905 0.839
Yb 0.697 0.835 0.406
Yb 0.065 0.292 0.141
Yb 0.769 0.858 0.554
Sm 0.861 0.555 0.736
Sm 0.895 0.567 0.804
Sm 0.378 0.393 0.770
Sm 0.345 0.382 0.703
Sm 0.361 0.054 0.736
Sm 0.395 0.065 0.804
Sm 0.878 0.894 0.770
Sm 0.845 0.884 0.703
Eu 0.528 0.775 0.067
Eu 0.413 0.407 0.839
Eu 0.198 0.333 0.406
Eu 0.640 0.151 0.293
Eu 0.970 0.592 0.953
Eu 0.678 0.494 0.368
Eu 0.450 0.420 0.914
Eu 0.565 0.790 0.141
Eu 0.789 0.531 0.592
Eu 0.101 0.306 0.218
Eu 0.269 0.361 0.554
Eu 0.716 0.507 0.443
Eu 0.489 0.763 0.992
Eu 0.250 0.019 0.517
Eu 0.140 0.648 0.293
Eu 0.583 0.133 0.179
Eu 0.809 0.873 0.630
Eu 0.547 0.120 0.104
Eu 0.508 0.105 0.029
Eu 0.950 0.919 0.914
Eu 0.732 0.849 0.480
Eu 0.431 0.077 0.876
Eu 0.289 0.031 0.592
Eu 0.120 0.977 0.255
Eu 0.601 0.804 0.217
Eu 0.659 0.824 0.331
Eu 0.988 0.264 0.991
Eu 0.083 0.631 0.179
Eu 0.827 0.542 0.667
Eu 0.469 0.092 0.953
Yb has 12 neighbours at 3.72–3.92 Å; Sm has 12 neighbours at 3.60–3.86 Å; Eu has 12 neighbours at 3.76–3.97 Å.
Volume 40.28 Å³/atom. Energy +0.8 meV/atom.

S143, with 54 atoms in the cell that was calculated:
P1; a 3.854, b 6.668, c 84.695, α 89.2, β 88.7, γ 90.0
Yb 0.866 0.356 0.290
Yb 0.423 0.870 0.179
Yb 0.569 0.925 0.878
Yb 0.671 0.960 0.669
Yb 0.405 0.198 0.216
Yb 0.690 0.635 0.632
Yb 0.959 0.383 0.103
Yb 0.996 0.396 0.029
Yb 0.770 0.660 0.479
Yb 0.069 0.422 0.878
Yb 0.385 0.525 0.254
Yb 0.847 0.683 0.328
Yb 0.977 0.721 0.066
Yb 0.086 0.096 0.841
Yb 0.309 0.172 0.403
Yb 0.531 0.910 0.953
Sm 0.137 0.448 0.739
Sm 0.104 0.435 0.806
Sm 0.620 0.609 0.772
Sm 0.653 0.622 0.705
Sm 0.637 0.949 0.738
Sm 0.604 0.938 0.806
Sm 0.120 0.109 0.772
Sm 0.153 0.120 0.705
Eu 0.477 0.225 0.066
Eu 0.586 0.595 0.841
Eu 0.809 0.671 0.403
Eu 0.366 0.852 0.291
Eu 0.031 0.410 0.953
Eu 0.329 0.511 0.365
Eu 0.550 0.584 0.915
Eu 0.441 0.210 0.141
Eu 0.209 0.475 0.594
Eu 0.905 0.697 0.216
Eu 0.730 0.647 0.556
Eu 0.289 0.499 0.442
Eu 0.513 0.236 0.991
Eu 0.751 0.987 0.517
Eu 0.189 0.133 0.632
Eu 0.459 0.881 0.103
Eu 0.829 0.012 0.366
Eu 0.496 0.894 0.029
Eu 0.049 0.082 0.915
Eu 0.270 0.159 0.479
Eu 0.709 0.974 0.594
Eu 0.885 0.028 0.253
Eu 0.789 0.000 0.441
Eu 0.347 0.185 0.328
Eu 0.014 0.737 0.991
Eu 0.251 0.488 0.517
Eu 0.923 0.369 0.179
Eu 0.172 0.462 0.669
Eu 0.941 0.710 0.141
Eu 0.230 0.148 0.556
Yb has 12 neighbours at 3.72–3.92 Å; Sm has 12 neighbours at 3.60–3.87 Å; Eu has 12 neighbours at 3.75–3.96 Å.
Volume 40.29 Å³/atom. Energy +0.8 meV/atom.

S144, with 54 atoms in the cell that was calculated:
P1; a 3.853, b 6.669, c 84.712, α 90.8, β 91.3, γ 90.0
Yb 0.850 0.351 0.709
Yb 0.450 0.881 0.897
Yb 0.664 0.956 0.331
Yb 0.238 0.482 0.482
Yb 0.909 0.370 0.823
Yb 0.681 0.630 0.367
Yb 0.950 0.385 0.897
Yb 0.987 0.397 0.971
Yb 0.062 0.422 0.122
Yb 0.164 0.459 0.331
Yb 0.831 0.678 0.671
Yb 0.969 0.722 0.933
Yb 0.081 0.097 0.160
Yb 0.292 0.166 0.596
Yb 0.524 0.909 0.047
Yb 0.929 0.709 0.861
Sm 0.132 0.446 0.262
Sm 0.099 0.435 0.195
Sm 0.616 0.608 0.229
Sm 0.648 0.618 0.296
Sm 0.632 0.947 0.262
Sm 0.599 0.937 0.195
Sm 0.115 0.107 0.229
Sm 0.148 0.119 0.296
Eu 0.469 0.224 0.934
Eu 0.581 0.595 0.159
Eu 0.792 0.665 0.596
Eu 0.349 0.849 0.709
Eu 0.024 0.409 0.047
Eu 0.312 0.506 0.634
Eu 0.544 0.582 0.085
Eu 0.429 0.210 0.860
Eu 0.200 0.470 0.405
Eu 0.889 0.695 0.785
Eu 0.720 0.641 0.444
Eu 0.273 0.493 0.558
Eu 0.504 0.236 0.008
Eu 0.737 0.982 0.482
Eu 0.409 0.868 0.823
Eu 0.181 0.130 0.367
Eu 0.811 0.006 0.634
Eu 0.487 0.894 0.971
Eu 0.043 0.081 0.084
Eu 0.255 0.154 0.520
Eu 0.563 0.924 0.122
Eu 0.700 0.969 0.405
Eu 0.870 0.024 0.747
Eu 0.389 0.197 0.785
Eu 0.774 0.994 0.558
Eu 0.331 0.180 0.672
Eu 0.004 0.737 0.009
Eu 0.755 0.653 0.519
Eu 0.370 0.522 0.747
Eu 0.220 0.143 0.444
Yb has 12 neighbours at 3.70–3.92 Å; Sm has 12 neighbours at 3.60–3.86 Å; Eu has 12 neighbours at 3.76–3.97 Å.
Volume 40.30 Å³/atom. Energy +0.8 meV/atom.

S145, with 54 atoms in the cell that was calculated:
P1; a 3.853, b 6.668, c 84.687, α 90.8, β 91.3, γ 90.0
Yb 0.647 0.146 0.293
Yb 0.297 0.030 0.592
Yb 0.224 0.005 0.442
Yb 0.090 0.627 0.179
Yb 0.317 0.371 0.630
Yb 0.055 0.613 0.105
Yb 0.241 0.344 0.480
Yb 0.940 0.577 0.876
Yb 0.837 0.542 0.667
Yb 0.628 0.472 0.255
Yb 0.166 0.317 0.329
Yb 0.037 0.275 0.067
Yb 0.922 0.904 0.839
Yb 0.706 0.833 0.405
Yb 0.072 0.289 0.142
Yb 0.779 0.858 0.555
Sm 0.871 0.554 0.736
Sm 0.905 0.566 0.803
Sm 0.388 0.393 0.770
Sm 0.354 0.384 0.702
Sm 0.371 0.054 0.736
Sm 0.404 0.064 0.803
Sm 0.888 0.894 0.770
Sm 0.854 0.881 0.703
Eu 0.537 0.774 0.068
Eu 0.422 0.406 0.839
Eu 0.206 0.332 0.405
Eu 0.978 0.589 0.952
Eu 0.686 0.491 0.367
Eu 0.458 0.416 0.914
Eu 0.573 0.785 0.142
Eu 0.797 0.530 0.593
Eu 0.110 0.301 0.217
Eu 0.278 0.357 0.555
Eu 0.724 0.505 0.443
Eu 0.498 0.762 0.991
Eu 0.260 0.017 0.518
Eu 0.147 0.642 0.292
Eu 0.590 0.128 0.179
Eu 0.817 0.871 0.629
Eu 0.555 0.117 0.105
Eu 0.186 0.992 0.368
Eu 0.517 0.103 0.030
Eu 0.959 0.915 0.914
Eu 0.741 0.847 0.480
Eu 0.440 0.075 0.876
Eu 0.337 0.043 0.667
Eu 0.128 0.974 0.255
Eu 0.610 0.799 0.217
Eu 0.666 0.819 0.330
Eu 0.997 0.262 0.991
Eu 0.759 0.517 0.517
Eu 0.017 0.602 0.030
Eu 0.478 0.089 0.953
Yb has 12 neighbours at 3.73–3.94 Å; Sm has 12 neighbours at 3.60–3.87 Å; Eu has 12 neighbours at 3.74–3.96 Å.
Volume 40.28 Å³/atom. Energy +0.8 meV/atom.

S146, with 54 atoms in the cell that was calculated:
P1; a 3.853, b 6.667, c 84.694, α 90.8, β 91.3, γ 90.0
Yb 0.738 0.577 0.470
Yb 0.756 0.913 0.507
Yb 0.793 0.257 0.582
Yb 0.561 0.513 0.109
Yb 0.886 0.622 0.769
Yb 0.849 0.609 0.694
Yb 0.811 0.596 0.620
Yb 0.042 0.341 0.072
Yb 0.635 0.540 0.262
Yb 0.429 0.468 0.845
Yb 0.966 0.314 0.921
Yb 0.831 0.271 0.657
Yb 0.719 0.903 0.434
Yb 0.503 0.827 0.996
Yb 0.866 0.284 0.732
Yb 0.237 0.072 0.470
Sm 0.669 0.551 0.331
Sm 0.702 0.564 0.398
Sm 0.186 0.391 0.365
Sm 0.152 0.381 0.297
Sm 0.168 0.052 0.331
Sm 0.202 0.062 0.398
Sm 0.685 0.891 0.365
Sm 0.652 0.878 0.298
Eu 0.331 0.768 0.657
Eu 0.219 0.403 0.434
Eu 0.003 0.328 0.996
Eu 0.447 0.142 0.883
Eu 0.775 0.585 0.545
Eu 0.485 0.486 0.958
Eu 0.256 0.413 0.507
Eu 0.366 0.781 0.732
Eu 0.599 0.527 0.185
Eu 0.908 0.297 0.807
Eu 0.080 0.355 0.147
Eu 0.522 0.500 0.034
Eu 0.293 0.756 0.583
Eu 0.061 0.015 0.109
Eu 0.947 0.639 0.882
Eu 0.386 0.124 0.769
Eu 0.616 0.866 0.224
Eu 0.348 0.112 0.694
Eu 0.985 0.986 0.959
Eu 0.312 0.099 0.620
Eu 0.542 0.840 0.072
Eu 0.135 0.039 0.262
Eu 0.929 0.968 0.845
Eu 0.407 0.794 0.807
Eu 0.580 0.853 0.147
Eu 0.022 0.000 0.034
Eu 0.466 0.814 0.920
Eu 0.116 0.368 0.224
Eu 0.275 0.085 0.545
Eu 0.099 0.028 0.185
Yb has 12 neighbours at 3.73–3.93 Å; Sm has 12 neighbours at 3.60–3.87 Å; Eu has 12 neighbours at 3.75–3.96 Å.
Volume 40.27 Å³/atom. Energy +0.8 meV/atom.

S147, with 54 atoms in the cell that was calculated:
P1; a 3.851, b 6.667, c 84.667, α 90.8, β 91.3, γ 90.0
Yb 0.515 0.513 0.040
Yb 0.925 0.646 0.854
Yb 0.979 0.999 0.966
Yb 0.443 0.488 0.891
Yb 0.113 0.376 0.229
Yb 0.885 0.634 0.778
Yb 0.149 0.389 0.304
Yb 0.188 0.402 0.379
Yb 0.961 0.659 0.928
Yb 0.575 0.531 0.153
Yb 0.035 0.685 0.077
Yb 0.168 0.727 0.341
Yb 0.281 0.098 0.567
Yb 0.497 0.172 0.002
Yb 0.726 0.914 0.454
Yb 0.763 0.927 0.530
Sm 0.331 0.448 0.670
Sm 0.299 0.436 0.603
Sm 0.815 0.609 0.636
Sm 0.848 0.621 0.704
Sm 0.831 0.948 0.670
Sm 0.799 0.939 0.603
Sm 0.315 0.109 0.636
Sm 0.348 0.121 0.704
Eu 0.668 0.230 0.341
Eu 0.781 0.599 0.567
Eu 0.997 0.671 0.003
Eu 0.556 0.857 0.114
Eu 0.226 0.413 0.454
Eu 0.745 0.588 0.492
Eu 0.630 0.217 0.266
Eu 0.263 0.425 0.530
Eu 0.405 0.475 0.816
Eu 0.094 0.702 0.190
Eu 0.479 0.500 0.965
Eu 0.707 0.242 0.416
Eu 0.943 0.985 0.891
Eu 0.056 0.360 0.115
Eu 0.612 0.876 0.228
Eu 0.386 0.134 0.778
Eu 0.649 0.888 0.304
Eu 0.015 0.013 0.039
Eu 0.688 0.900 0.379
Eu 0.245 0.085 0.492
Eu 0.461 0.158 0.928
Eu 0.866 0.960 0.740
Eu 0.076 0.030 0.153
Eu 0.595 0.205 0.191
Eu 0.425 0.148 0.854
Eu 0.535 0.187 0.077
Eu 0.207 0.742 0.417
Eu 0.366 0.461 0.740
Eu 0.130 0.714 0.266
Eu 0.906 0.972 0.816
Yb has 12 neighbours at 3.74–3.93 Å; Sm has 12 neighbours at 3.60–3.87 Å; Eu has 12 neighbours at 3.74–3.93 Å.
Volume 40.24 Å³/atom. Energy +0.8 meV/atom.

S148, with 54 atoms in the cell that was calculated:
P1; a 3.852, b 6.667, c 84.704, α 90.8, β 91.3, γ 90.0
Yb 0.533 0.777 0.066
Yb 0.204 0.332 0.405
Yb 0.338 0.043 0.669
Yb 0.087 0.630 0.178
Yb 0.319 0.369 0.632
Yb 0.050 0.618 0.103
Yb 0.015 0.606 0.029
Yb 0.242 0.344 0.480
Yb 0.940 0.578 0.878
Yb 0.838 0.541 0.669
Yb 0.630 0.475 0.254
Yb 0.170 0.318 0.329
Yb 0.921 0.904 0.840
Yb 0.704 0.831 0.405
Yb 0.478 0.092 0.953
Yb 0.068 0.292 0.141
Sm 0.871 0.554 0.737
Sm 0.903 0.566 0.805
Sm 0.387 0.393 0.771
Sm 0.355 0.382 0.704
Sm 0.371 0.053 0.737
Sm 0.403 0.064 0.805
Sm 0.887 0.893 0.771
Sm 0.855 0.881 0.704
Eu 0.421 0.406 0.840
Eu 0.651 0.148 0.292
Eu 0.978 0.592 0.953
Eu 0.687 0.490 0.367
Eu 0.459 0.418 0.915
Eu 0.568 0.788 0.141
Eu 0.801 0.528 0.595
Eu 0.109 0.305 0.216
Eu 0.281 0.357 0.556
Eu 0.723 0.503 0.442
Eu 0.497 0.765 0.991
Eu 0.262 0.017 0.518
Eu 0.151 0.645 0.291
Eu 0.587 0.132 0.178
Eu 0.819 0.869 0.632
Eu 0.551 0.118 0.104
Eu 0.187 0.991 0.367
Eu 0.515 0.105 0.029
Eu 0.959 0.918 0.916
Eu 0.742 0.845 0.480
Eu 0.440 0.076 0.877
Eu 0.301 0.030 0.594
Eu 0.130 0.975 0.254
Eu 0.609 0.802 0.215
Eu 0.223 0.005 0.442
Eu 0.670 0.817 0.329
Eu 0.997 0.265 0.991
Eu 0.762 0.516 0.517
Eu 0.033 0.279 0.066
Eu 0.781 0.856 0.556
Yb has 12 neighbours at 3.70–3.93 Å; Sm has 12 neighbours at 3.60–3.86 Å; Eu has 12 neighbours at 3.76–3.96 Å.
Volume 40.27 Å³/atom. Energy +0.8 meV/atom.

S149, with 54 atoms in the cell that was calculated:
P1; a 3.851, b 6.670, c 84.697, α 90.7, β 91.3, γ 90.0
Yb 0.580 0.597 0.159
Yb 0.545 0.585 0.086
Yb 0.507 0.241 0.011
Yb 0.239 0.483 0.481
Yb 0.682 0.629 0.368
Yb 0.951 0.389 0.899
Yb 0.989 0.400 0.974
Yb 0.757 0.655 0.518
Yb 0.063 0.427 0.123
Yb 0.164 0.460 0.331
Yb 0.374 0.528 0.747
Yb 0.081 0.100 0.160
Yb 0.294 0.169 0.594
Yb 0.526 0.913 0.049
Yb 0.932 0.715 0.861
Yb 0.219 0.144 0.444
Sm 0.130 0.448 0.262
Sm 0.097 0.438 0.194
Sm 0.614 0.609 0.228
Sm 0.646 0.618 0.295
Sm 0.630 0.948 0.262
Sm 0.598 0.937 0.194
Sm 0.114 0.109 0.228
Sm 0.146 0.121 0.295
Eu 0.469 0.229 0.936
Eu 0.794 0.668 0.594
Eu 0.353 0.854 0.709
Eu 0.026 0.413 0.049
Eu 0.313 0.507 0.632
Eu 0.432 0.217 0.861
Eu 0.201 0.470 0.406
Eu 0.893 0.701 0.785
Eu 0.720 0.641 0.444
Eu 0.275 0.496 0.556
Eu 0.739 0.984 0.481
Eu 0.853 0.355 0.709
Eu 0.413 0.875 0.823
Eu 0.182 0.131 0.368
Eu 0.451 0.887 0.898
Eu 0.813 0.008 0.631
Eu 0.489 0.901 0.974
Eu 0.045 0.086 0.086
Eu 0.257 0.156 0.518
Eu 0.564 0.925 0.123
Eu 0.701 0.970 0.406
Eu 0.664 0.959 0.331
Eu 0.874 0.028 0.747
Eu 0.393 0.202 0.785
Eu 0.775 0.995 0.556
Eu 0.332 0.181 0.670
Eu 0.008 0.741 0.011
Eu 0.913 0.376 0.823
Eu 0.832 0.681 0.670
Eu 0.969 0.726 0.936
Yb has 12 neighbours at 3.69–3.93 Å; Sm has 12 neighbours at 3.60–3.87 Å; Eu has 12 neighbours at 3.74–3.97 Å.
Volume 40.28 Å³/atom. Energy +0.8 meV/atom.

S150, with 54 atoms in the cell that was calculated:
P1; a 3.853, b 6.667, c 84.702, α 90.8, β 91.3, γ 90.0
Yb 0.022 0.409 0.047
Yb 0.426 0.211 0.861
Yb 0.666 0.960 0.331
Yb 0.908 0.369 0.824
Yb 0.684 0.635 0.368
Yb 0.944 0.382 0.897
Yb 0.984 0.396 0.972
Yb 0.757 0.658 0.519
Yb 0.063 0.422 0.121
Yb 0.369 0.526 0.748
Yb 0.964 0.721 0.934
Yb 0.082 0.096 0.159
Yb 0.293 0.170 0.595
Yb 0.523 0.909 0.047
Yb 0.926 0.706 0.861
Yb 0.221 0.146 0.444
Sm 0.132 0.448 0.262
Sm 0.099 0.435 0.195
Sm 0.615 0.609 0.228
Sm 0.648 0.622 0.295
Sm 0.632 0.949 0.262
Sm 0.598 0.937 0.194
Sm 0.114 0.108 0.228
Sm 0.148 0.120 0.295
Eu 0.464 0.224 0.934
Eu 0.582 0.594 0.159
Eu 0.793 0.670 0.595
Eu 0.348 0.854 0.710
Eu 0.311 0.509 0.633
Eu 0.542 0.581 0.084
Eu 0.202 0.474 0.406
Eu 0.889 0.696 0.786
Eu 0.720 0.645 0.444
Eu 0.275 0.498 0.557
Eu 0.504 0.237 0.009
Eu 0.739 0.986 0.481
Eu 0.849 0.355 0.710
Eu 0.408 0.869 0.824
Eu 0.184 0.132 0.368
Eu 0.445 0.881 0.897
Eu 0.811 0.011 0.633
Eu 0.484 0.894 0.971
Eu 0.042 0.082 0.084
Eu 0.257 0.157 0.519
Eu 0.563 0.924 0.122
Eu 0.703 0.974 0.406
Eu 0.868 0.027 0.748
Eu 0.389 0.199 0.786
Eu 0.775 0.998 0.558
Eu 0.330 0.183 0.672
Eu 0.004 0.736 0.009
Eu 0.238 0.486 0.482
Eu 0.166 0.462 0.331
Eu 0.830 0.683 0.672
Yb has 12 neighbours at 3.72–3.93 Å; Sm has 12 neighbours at 3.60–3.86 Å; Eu has 12 neighbours at 3.76–3.97 Å.
Volume 40.28 Å³/atom. Energy +0.8 meV/atom.

S151, with 54 atoms in the cell that was calculated:
P1; a 3.852, b 6.667, c 84.674, α 89.2, β 88.7, γ 90.0
Yb 0.971 0.588 0.046
Yb 0.491 0.760 0.009
Yb 0.189 0.989 0.633
Yb 0.759 0.514 0.483
Yb 0.094 0.627 0.822
Yb 0.313 0.366 0.370
Yb 0.053 0.614 0.897
Yb 0.010 0.603 0.972
Yb 0.242 0.342 0.520
Yb 0.933 0.574 0.122
Yb 0.635 0.473 0.746
Yb 0.171 0.316 0.670
Yb 0.916 0.899 0.160
Yb 0.707 0.829 0.596
Yb 0.073 0.289 0.859
Yb 0.777 0.853 0.445
Sm 0.866 0.550 0.262
Sm 0.898 0.562 0.195
Sm 0.382 0.389 0.228
Sm 0.349 0.378 0.296
Sm 0.366 0.050 0.262
Sm 0.398 0.060 0.195
Sm 0.882 0.890 0.228
Sm 0.849 0.877 0.296
Eu 0.531 0.773 0.934
Eu 0.416 0.402 0.159
Eu 0.207 0.329 0.595
Eu 0.653 0.145 0.708
Eu 0.689 0.489 0.633
Eu 0.451 0.415 0.084
Eu 0.573 0.786 0.859
Eu 0.795 0.526 0.407
Eu 0.116 0.302 0.784
Eu 0.276 0.356 0.446
Eu 0.724 0.501 0.558
Eu 0.259 0.014 0.482
Eu 0.153 0.643 0.708
Eu 0.594 0.129 0.822
Eu 0.813 0.867 0.370
Eu 0.553 0.116 0.896
Eu 0.510 0.101 0.972
Eu 0.951 0.912 0.084
Eu 0.742 0.842 0.520
Eu 0.433 0.072 0.122
Eu 0.295 0.026 0.408
Eu 0.331 0.039 0.332
Eu 0.135 0.972 0.746
Eu 0.615 0.800 0.784
Eu 0.223 0.001 0.558
Eu 0.672 0.818 0.670
Eu 0.991 0.263 0.009
Eu 0.831 0.537 0.332
Eu 0.031 0.276 0.934
Eu 0.471 0.086 0.047
Yb has 12 neighbours at 3.72–3.93 Å; Sm has 12 neighbours at 3.60–3.86 Å; Eu has 12 neighbours at 3.75–3.94 Å.
Volume 40.25 Å³/atom. Energy +0.8 meV/atom.

S152, with 54 atoms in the cell that was calculated:
P1; a 3.854, b 6.667, c 84.697, α 90.8, β 91.3, γ 90.0
Yb 0.223 0.492 0.455
Yb 0.015 0.094 0.041
Yb 0.390 0.207 0.777
Yb 0.615 0.950 0.230
Yb 0.889 0.707 0.776
Yb 0.187 0.480 0.380
Yb 0.457 0.238 0.928
Yb 0.372 0.534 0.740
Yb 0.076 0.106 0.154
Yb 0.534 0.264 0.078
Yb 0.169 0.805 0.342
Yb 0.285 0.174 0.568
Yb 0.995 0.754 0.003
Yb 0.723 0.993 0.455
Yb 0.633 0.288 0.267
Yb 0.906 0.047 0.813
Sm 0.338 0.523 0.671
Sm 0.304 0.511 0.604
Sm 0.821 0.684 0.637
Sm 0.855 0.693 0.705
Sm 0.838 0.022 0.671
Sm 0.804 0.014 0.604
Sm 0.321 0.184 0.637
Sm 0.355 0.196 0.704
Eu 0.669 0.307 0.343
Eu 0.785 0.673 0.568
Eu 0.496 0.252 0.004
Eu 0.054 0.433 0.116
Eu 0.743 0.664 0.492
Eu 0.133 0.791 0.267
Eu 0.264 0.502 0.530
Eu 0.406 0.548 0.813
Eu 0.596 0.276 0.191
Eu 0.422 0.220 0.851
Eu 0.976 0.080 0.965
Eu 0.704 0.320 0.417
Eu 0.440 0.562 0.890
Eu 0.554 0.937 0.116
Eu 0.116 0.447 0.230
Eu 0.151 0.463 0.304
Eu 0.515 0.594 0.041
Eu 0.687 0.978 0.380
Eu 0.243 0.164 0.492
Eu 0.957 0.737 0.928
Eu 0.872 0.035 0.740
Eu 0.576 0.606 0.154
Eu 0.097 0.778 0.192
Eu 0.923 0.722 0.851
Eu 0.476 0.580 0.966
Eu 0.034 0.766 0.078
Eu 0.205 0.819 0.418
Eu 0.940 0.064 0.890
Eu 0.652 0.963 0.305
Eu 0.764 0.004 0.530
Yb has 12 neighbours at 3.73–3.94 Å; Sm has 12 neighbours at 3.60–3.87 Å; Eu has 12 neighbours at 3.74–3.96 Å.
Volume 40.28 Å³/atom. Energy +0.8 meV/atom.

S153, with 54 atoms in the cell that was calculated:
P1; a 3.852, b 6.664, c 84.719, α 90.8, β 91.3, γ 90.0
Yb 0.605 0.580 0.161
Yb 0.684 0.279 0.332
Yb 0.249 0.479 0.483
Yb 0.932 0.368 0.823
Yb 0.700 0.619 0.370
Yb 0.014 0.387 0.973
Yb 0.767 0.652 0.520
Yb 0.087 0.408 0.124
Yb 0.389 0.524 0.747
Yb 0.845 0.680 0.671
Yb 0.995 0.715 0.935
Yb 0.105 0.083 0.161
Yb 0.306 0.167 0.595
Yb 0.551 0.897 0.048
Yb 0.954 0.706 0.860
Yb 0.231 0.138 0.445
Sm 0.153 0.432 0.263
Sm 0.121 0.421 0.196
Sm 0.638 0.593 0.229
Sm 0.668 0.604 0.296
Sm 0.653 0.933 0.263
Sm 0.621 0.920 0.196
Sm 0.138 0.093 0.229
Sm 0.168 0.106 0.297
Eu 0.495 0.216 0.936
Eu 0.807 0.666 0.595
Eu 0.367 0.851 0.709
Eu 0.051 0.397 0.048
Eu 0.325 0.507 0.634
Eu 0.570 0.568 0.087
Eu 0.454 0.207 0.860
Eu 0.216 0.462 0.407
Eu 0.910 0.694 0.785
Eu 0.732 0.635 0.446
Eu 0.287 0.494 0.557
Eu 0.532 0.225 0.010
Eu 0.748 0.980 0.482
Eu 0.868 0.354 0.709
Eu 0.431 0.866 0.823
Eu 0.200 0.121 0.370
Eu 0.475 0.876 0.898
Eu 0.825 0.007 0.633
Eu 0.514 0.884 0.973
Eu 0.069 0.068 0.086
Eu 0.267 0.153 0.520
Eu 0.587 0.909 0.124
Eu 0.716 0.962 0.408
Eu 0.889 0.024 0.747
Eu 0.410 0.197 0.785
Eu 0.787 0.994 0.558
Eu 0.345 0.180 0.671
Eu 0.033 0.725 0.011
Eu 0.975 0.378 0.898
Eu 0.183 0.776 0.333
Yb has 12 neighbours at 3.70–3.93 Å; Sm has 12 neighbours at 3.61–3.86 Å; Eu has 12 neighbours at 3.77–3.93 Å.
Volume 40.26 Å³/atom. Energy +0.8 meV/atom.

S154, with 54 atoms in the cell that was calculated:
P1; a 3.852, b 6.669, c 84.702, α 90.8, β 91.3, γ 90.0
Yb 0.738 0.843 0.480
Yb 0.758 0.518 0.516
Yb 0.317 0.371 0.629
Yb 0.018 0.605 0.101
Yb 0.500 0.765 0.065
Yb 0.238 0.344 0.480
Yb 0.922 0.573 0.876
Yb 0.835 0.542 0.666
Yb 0.597 0.465 0.253
Yb 0.144 0.312 0.329
Yb 0.001 0.267 0.065
Yb 0.908 0.900 0.838
Yb 0.694 0.829 0.405
Yb 0.451 0.082 0.951
Yb 0.037 0.278 0.139
Yb 0.778 0.857 0.554
Sm 0.866 0.553 0.736
Sm 0.894 0.564 0.803
Sm 0.380 0.391 0.769
Sm 0.351 0.383 0.702
Sm 0.366 0.054 0.736
Sm 0.394 0.062 0.803
Sm 0.880 0.892 0.769
Sm 0.851 0.880 0.702
Eu 0.983 0.593 0.028
Eu 0.408 0.402 0.839
Eu 0.194 0.329 0.405
Eu 0.620 0.140 0.291
Eu 0.951 0.582 0.951
Eu 0.670 0.487 0.367
Eu 0.436 0.411 0.913
Eu 0.537 0.776 0.139
Eu 0.798 0.530 0.592
Eu 0.077 0.292 0.215
Eu 0.278 0.359 0.553
Eu 0.717 0.504 0.443
Eu 0.466 0.754 0.989
Eu 0.258 0.016 0.517
Eu 0.120 0.637 0.291
Eu 0.556 0.118 0.177
Eu 0.817 0.870 0.629
Eu 0.518 0.107 0.102
Eu 0.170 0.987 0.367
Eu 0.483 0.093 0.028
Eu 0.936 0.911 0.914
Eu 0.422 0.071 0.876
Eu 0.297 0.031 0.591
Eu 0.335 0.043 0.666
Eu 0.097 0.965 0.253
Eu 0.577 0.791 0.215
Eu 0.217 0.002 0.442
Eu 0.644 0.812 0.329
Eu 0.965 0.253 0.989
Eu 0.056 0.617 0.177
Yb has 12 neighbours at 3.72–3.93 Å; Sm has 12 neighbours at 3.60–3.87 Å; Eu has 12 neighbours at 3.74–3.97 Å.
Volume 40.28 Å³/atom. Energy +0.8 meV/atom.

S155, with 54 atoms in the cell that was calculated:
P1; a 3.853, b 6.669, c 84.705, α 89.2, β 88.7, γ 90.0
Yb 0.529 0.775 0.934
Yb 0.421 0.406 0.159
Yb 0.336 0.040 0.331
Yb 0.761 0.515 0.482
Yb 0.087 0.626 0.823
Yb 0.048 0.615 0.898
Yb 0.012 0.604 0.971
Yb 0.243 0.343 0.518
Yb 0.940 0.577 0.122
Yb 0.835 0.541 0.331
Yb 0.627 0.471 0.747
Yb 0.166 0.317 0.671
Yb 0.029 0.279 0.934
Yb 0.476 0.092 0.047
Yb 0.067 0.289 0.860
Yb 0.780 0.855 0.444
Sm 0.869 0.553 0.262
Sm 0.902 0.563 0.195
Sm 0.386 0.393 0.229
Sm 0.353 0.380 0.296
Sm 0.369 0.053 0.262
Sm 0.403 0.066 0.195
Sm 0.886 0.892 0.229
Sm 0.853 0.880 0.296
Eu 0.206 0.330 0.595
Eu 0.646 0.146 0.709
Eu 0.976 0.592 0.047
Eu 0.685 0.489 0.634
Eu 0.458 0.418 0.085
Eu 0.567 0.786 0.860
Eu 0.799 0.528 0.406
Eu 0.107 0.300 0.785
Eu 0.280 0.357 0.444
Eu 0.725 0.502 0.556
Eu 0.494 0.764 0.008
Eu 0.262 0.015 0.481
Eu 0.146 0.643 0.710
Eu 0.586 0.128 0.823
Eu 0.818 0.868 0.368
Eu 0.548 0.117 0.897
Eu 0.185 0.990 0.633
Eu 0.511 0.104 0.971
Eu 0.958 0.918 0.084
Eu 0.743 0.842 0.519
Eu 0.440 0.078 0.122
Eu 0.299 0.027 0.406
Eu 0.127 0.971 0.747
Eu 0.607 0.798 0.785
Eu 0.225 0.004 0.556
Eu 0.666 0.817 0.671
Eu 0.994 0.264 0.009
Eu 0.318 0.367 0.368
Eu 0.921 0.905 0.159
Eu 0.706 0.830 0.595
Yb has 12 neighbours at 3.71–3.93 Å; Sm has 12 neighbours at 3.60–3.87 Å; Eu has 12 neighbours at 3.74–3.96 Å.
Volume 40.29 Å³/atom. Energy +0.8 meV/atom.

S156, with 54 atoms in the cell that was calculated:
P1; a 3.852, b 6.668, c 84.695, α 90.7, β 91.3, γ 90.0
Yb 0.568 0.779 0.140
Yb 0.494 0.755 0.991
Yb 0.760 0.521 0.518
Yb 0.086 0.620 0.177
Yb 0.316 0.372 0.631
Yb 0.012 0.595 0.028
Yb 0.242 0.350 0.481
Yb 0.938 0.574 0.878
Yb 0.834 0.541 0.668
Yb 0.168 0.316 0.330
Yb 0.031 0.269 0.065
Yb 0.919 0.901 0.840
Yb 0.706 0.834 0.405
Yb 0.476 0.084 0.953
Yb 0.068 0.281 0.140
Yb 0.779 0.861 0.556
Sm 0.868 0.552 0.737
Sm 0.901 0.563 0.805
Sm 0.384 0.391 0.771
Sm 0.351 0.382 0.704
Sm 0.368 0.052 0.737
Sm 0.401 0.061 0.805
Sm 0.884 0.891 0.771
Sm 0.851 0.879 0.704
Eu 0.531 0.766 0.065
Eu 0.419 0.403 0.841
Eu 0.206 0.335 0.405
Eu 0.648 0.142 0.292
Eu 0.976 0.586 0.954
Eu 0.687 0.491 0.367
Eu 0.457 0.413 0.915
Eu 0.797 0.533 0.594
Eu 0.107 0.294 0.215
Eu 0.279 0.363 0.555
Eu 0.724 0.508 0.444
Eu 0.261 0.021 0.518
Eu 0.148 0.641 0.292
Eu 0.586 0.120 0.177
Eu 0.816 0.871 0.631
Eu 0.550 0.108 0.103
Eu 0.188 0.992 0.368
Eu 0.512 0.096 0.028
Eu 0.957 0.913 0.916
Eu 0.742 0.849 0.481
Eu 0.438 0.072 0.878
Eu 0.297 0.033 0.593
Eu 0.334 0.042 0.668
Eu 0.129 0.967 0.253
Eu 0.607 0.793 0.215
Eu 0.223 0.008 0.443
Eu 0.668 0.817 0.330
Eu 0.994 0.255 0.990
Eu 0.050 0.607 0.103
Eu 0.629 0.467 0.253
Yb has 12 neighbours at 3.73–3.93 Å; Sm has 12 neighbours at 3.60–3.87 Å; Eu has 12 neighbours at 3.74–3.97 Å.
Volume 40.27 Å³/atom. Energy +0.8 meV/atom.

S157, with 54 atoms in the cell that was calculated:
P1; a 3.851, b 6.665, c 84.715, α 89.2, β 88.7, γ 90.0
Yb 0.349 0.021 0.331
Yb 0.770 0.506 0.482
Yb 0.097 0.612 0.822
Yb 0.329 0.349 0.369
Yb 0.062 0.595 0.896
Yb 0.026 0.580 0.971
Yb 0.250 0.337 0.519
Yb 0.952 0.553 0.122
Yb 0.633 0.464 0.746
Yb 0.169 0.314 0.670
Yb 0.045 0.255 0.933
Yb 0.933 0.214 0.159
Yb 0.709 0.827 0.594
Yb 0.488 0.067 0.046
Yb 0.079 0.272 0.859
Yb 0.790 0.842 0.444
Sm 0.883 0.531 0.262
Sm 0.916 0.540 0.195
Sm 0.399 0.369 0.229
Sm 0.366 0.358 0.296
Sm 0.383 0.030 0.262
Sm 0.416 0.042 0.195
Sm 0.900 0.870 0.229
Sm 0.867 0.860 0.296
Eu 0.545 0.752 0.933
Eu 0.433 0.712 0.159
Eu 0.209 0.328 0.594
Eu 0.651 0.141 0.708
Eu 0.989 0.567 0.046
Eu 0.689 0.487 0.632
Eu 0.471 0.394 0.084
Eu 0.579 0.769 0.859
Eu 0.810 0.513 0.406
Eu 0.115 0.290 0.784
Eu 0.290 0.345 0.444
Eu 0.729 0.498 0.556
Eu 0.506 0.740 0.008
Eu 0.270 0.005 0.481
Eu 0.150 0.638 0.708
Eu 0.597 0.114 0.822
Eu 0.829 0.851 0.369
Eu 0.562 0.097 0.896
Eu 0.189 0.987 0.632
Eu 0.526 0.082 0.970
Eu 0.970 0.894 0.084
Eu 0.750 0.836 0.519
Eu 0.451 0.054 0.122
Eu 0.310 0.013 0.407
Eu 0.132 0.964 0.746
Eu 0.615 0.787 0.784
Eu 0.229 0.998 0.557
Eu 0.669 0.814 0.670
Eu 0.006 0.240 0.009
Eu 0.849 0.519 0.332
Yb has 12 neighbours at 3.73–3.92 Å; Sm has 12 neighbours at 3.60–3.86 Å; Eu has 12 neighbours at 3.75–3.93 Å.
Volume 40.25 Å³/atom. Energy +0.8 meV/atom.

S158, with 54 atoms in the cell that was calculated:
P1; a 3.854, b 6.666, c 84.717, α 89.2, β 88.7, γ 90.0
Yb 0.420 0.405 0.160
Yb 0.743 0.841 0.519
Yb 0.334 0.041 0.332
Yb 0.760 0.516 0.482
Yb 0.090 0.630 0.822
Yb 0.316 0.366 0.369
Yb 0.052 0.618 0.897
Yb 0.013 0.607 0.971
Yb 0.243 0.343 0.519
Yb 0.630 0.473 0.747
Yb 0.168 0.316 0.671
Yb 0.032 0.281 0.934
Yb 0.920 0.906 0.160
Yb 0.478 0.095 0.047
Yb 0.071 0.292 0.859
Yb 0.778 0.854 0.445
Sm 0.868 0.553 0.263
Sm 0.902 0.565 0.196
Sm 0.385 0.393 0.229
Sm 0.352 0.379 0.296
Sm 0.369 0.052 0.263
Sm 0.402 0.065 0.196
Sm 0.885 0.893 0.229
Sm 0.852 0.881 0.297
Eu 0.532 0.778 0.934
Eu 0.206 0.330 0.595
Eu 0.649 0.146 0.709
Eu 0.978 0.595 0.047
Eu 0.687 0.489 0.633
Eu 0.460 0.421 0.085
Eu 0.571 0.789 0.859
Eu 0.796 0.527 0.407
Eu 0.110 0.303 0.784
Eu 0.278 0.357 0.445
Eu 0.725 0.502 0.556
Eu 0.495 0.768 0.009
Eu 0.261 0.014 0.482
Eu 0.149 0.643 0.709
Eu 0.590 0.132 0.822
Eu 0.816 0.868 0.369
Eu 0.552 0.121 0.897
Eu 0.187 0.990 0.633
Eu 0.513 0.109 0.971
Eu 0.960 0.922 0.085
Eu 0.439 0.079 0.123
Eu 0.296 0.027 0.407
Eu 0.129 0.973 0.747
Eu 0.609 0.800 0.785
Eu 0.225 0.002 0.556
Eu 0.668 0.816 0.671
Eu 0.995 0.267 0.009
Eu 0.939 0.579 0.123
Eu 0.834 0.538 0.332
Eu 0.706 0.829 0.594
Yb has 12 neighbours at 3.71–3.92 Å; Sm has 12 neighbours at 3.60–3.86 Å; Eu has 12 neighbours at 3.76–3.96 Å.
Volume 40.29 Å³/atom. Energy +0.8 meV/atom.

S159, with 54 atoms in the cell that was calculated:
P1; a 3.852, b 6.671, c 84.702, α 90.7, β 91.3, γ 90.0
Yb 0.421 0.401 0.840
Yb 0.553 0.115 0.102
Yb 0.758 0.516 0.518
Yb 0.318 0.369 0.632
Yb 0.053 0.610 0.102
Yb 0.019 0.599 0.028
Yb 0.241 0.345 0.481
Yb 0.939 0.572 0.877
Yb 0.838 0.540 0.669
Yb 0.167 0.318 0.330
Yb 0.037 0.274 0.066
Yb 0.921 0.898 0.840
Yb 0.704 0.832 0.406
Yb 0.478 0.086 0.953
Yb 0.072 0.285 0.139
Yb 0.777 0.855 0.556
Sm 0.872 0.550 0.738
Sm 0.905 0.561 0.805
Sm 0.388 0.389 0.772
Sm 0.355 0.380 0.704
Sm 0.371 0.051 0.738
Sm 0.404 0.061 0.805
Sm 0.887 0.889 0.772
Sm 0.855 0.877 0.704
Eu 0.537 0.772 0.065
Eu 0.204 0.332 0.406
Eu 0.647 0.145 0.292
Eu 0.979 0.586 0.953
Eu 0.686 0.492 0.368
Eu 0.458 0.413 0.914
Eu 0.572 0.785 0.139
Eu 0.797 0.528 0.594
Eu 0.107 0.297 0.215
Eu 0.276 0.358 0.556
Eu 0.722 0.504 0.444
Eu 0.499 0.760 0.991
Eu 0.258 0.016 0.519
Eu 0.146 0.644 0.292
Eu 0.589 0.126 0.176
Eu 0.817 0.868 0.631
Eu 0.186 0.992 0.368
Eu 0.519 0.102 0.028
Eu 0.958 0.913 0.915
Eu 0.741 0.844 0.481
Eu 0.439 0.072 0.877
Eu 0.296 0.029 0.593
Eu 0.337 0.041 0.669
Eu 0.125 0.971 0.254
Eu 0.607 0.798 0.215
Eu 0.222 0.005 0.443
Eu 0.666 0.819 0.330
Eu 0.998 0.259 0.990
Eu 0.089 0.624 0.176
Eu 0.625 0.471 0.254
Yb has 12 neighbours at 3.70–3.93 Å; Sm has 12 neighbours at 3.60–3.87 Å; Eu has 12 neighbours at 3.74–3.97 Å.
Volume 40.29 Å³/atom. Energy +0.8 meV/atom.

S160, with 54 atoms in the cell that was calculated:
P1; a 3.851, b 6.665, c 84.731, α 89.2, β 88.7, γ 90.0
Yb 0.895 0.267 0.161
Yb 0.311 0.072 0.333
Yb 0.753 0.540 0.483
Yb 0.090 0.646 0.823
Yb 0.295 0.397 0.370
Yb 0.005 0.622 0.973
Yb 0.241 0.366 0.520
Yb 0.916 0.604 0.124
Yb 0.633 0.491 0.747
Yb 0.173 0.337 0.671
Yb 0.024 0.296 0.935
Yb 0.396 0.764 0.161
Yb 0.710 0.850 0.596
Yb 0.463 0.113 0.048
Yb 0.067 0.308 0.860
Yb 0.767 0.882 0.446
Sm 0.844 0.583 0.264
Sm 0.878 0.594 0.196
Sm 0.361 0.422 0.230
Sm 0.328 0.410 0.297
Sm 0.344 0.083 0.264
Sm 0.377 0.093 0.196
Sm 0.861 0.922 0.230
Sm 0.828 0.912 0.297
Eu 0.524 0.794 0.936
Eu 0.210 0.351 0.596
Eu 0.654 0.165 0.709
Eu 0.962 0.613 0.048
Eu 0.692 0.510 0.634
Eu 0.440 0.442 0.087
Eu 0.567 0.806 0.860
Eu 0.780 0.556 0.408
Eu 0.112 0.320 0.785
Eu 0.266 0.384 0.446
Eu 0.726 0.524 0.558
Eu 0.484 0.784 0.010
Eu 0.254 0.040 0.483
Eu 0.154 0.663 0.710
Eu 0.589 0.148 0.823
Eu 0.795 0.899 0.370
Eu 0.545 0.136 0.898
Eu 0.192 0.010 0.633
Eu 0.505 0.124 0.973
Eu 0.940 0.942 0.086
Eu 0.741 0.866 0.520
Eu 0.416 0.104 0.124
Eu 0.280 0.056 0.408
Eu 0.133 0.991 0.747
Eu 0.612 0.818 0.785
Eu 0.226 0.024 0.558
Eu 0.673 0.837 0.671
Eu 0.984 0.283 0.011
Eu 0.045 0.634 0.898
Eu 0.811 0.570 0.333
Yb has 12 neighbours at 3.72–3.93 Å; Sm has 12 neighbours at 3.60–3.86 Å; Eu has 12 neighbours at 3.76–3.93 Å.
Volume 40.26 Å³/atom. Energy +0.8 meV/atom.

S161, with 54 atoms in the cell that was calculated:
P1; a 3.852, b 6.669, c 84.703, α 90.8, β 91.3, γ 90.0
Yb 0.652 0.884 0.304
Yb 0.459 0.157 0.928
Yb 0.441 0.484 0.891
Yb 0.114 0.373 0.230
Yb 0.152 0.388 0.304
Yb 0.188 0.400 0.378
Yb 0.959 0.655 0.927
Yb 0.372 0.460 0.740
Yb 0.576 0.526 0.154
Yb 0.034 0.681 0.079
Yb 0.170 0.725 0.341
Yb 0.285 0.098 0.568
Yb 0.495 0.169 0.003
Yb 0.133 0.711 0.268
Yb 0.765 0.928 0.531
Yb 0.906 0.971 0.815
Sm 0.337 0.449 0.671
Sm 0.303 0.436 0.603
Sm 0.820 0.610 0.637
Sm 0.854 0.620 0.704
Sm 0.837 0.949 0.671
Sm 0.803 0.939 0.603
Sm 0.320 0.110 0.637
Sm 0.354 0.122 0.704
Eu 0.670 0.227 0.341
Eu 0.785 0.599 0.568
Eu 0.994 0.668 0.003
Eu 0.556 0.852 0.116
Eu 0.223 0.413 0.454
Eu 0.513 0.508 0.041
Eu 0.744 0.587 0.493
Eu 0.633 0.213 0.267
Eu 0.265 0.426 0.530
Eu 0.407 0.472 0.815
Eu 0.095 0.698 0.192
Eu 0.924 0.644 0.853
Eu 0.476 0.496 0.965
Eu 0.705 0.240 0.416
Eu 0.941 0.984 0.891
Eu 0.056 0.355 0.117
Eu 0.614 0.871 0.230
Eu 0.389 0.132 0.778
Eu 0.013 0.008 0.040
Eu 0.688 0.898 0.378
Eu 0.244 0.086 0.493
Eu 0.872 0.961 0.740
Eu 0.076 0.026 0.155
Eu 0.595 0.200 0.193
Eu 0.424 0.144 0.853
Eu 0.976 0.997 0.965
Eu 0.534 0.181 0.079
Eu 0.205 0.739 0.416
Eu 0.889 0.632 0.777
Eu 0.723 0.913 0.454
Yb has 12 neighbours at 3.73–3.93 Å; Sm has 12 neighbours at 3.60–3.87 Å; Eu has 12 neighbours at 3.74–3.96 Å.
Volume 40.28 Å³/atom. Energy +0.8 meV/atom.

S162, with 54 atoms in the cell that was calculated:
P1; a 3.853, b 6.666, c 84.686, α 90.8, β 91.3, γ 90.0
Yb 0.511 0.105 0.029
Yb 0.606 0.798 0.215
Yb 0.755 0.510 0.517
Yb 0.087 0.628 0.179
Yb 0.311 0.364 0.630
Yb 0.049 0.617 0.104
Yb 0.011 0.605 0.029
Yb 0.237 0.339 0.480
Yb 0.934 0.578 0.878
Yb 0.625 0.471 0.253
Yb 0.164 0.315 0.329
Yb 0.914 0.903 0.841
Yb 0.700 0.826 0.404
Yb 0.472 0.090 0.954
Yb 0.069 0.290 0.141
Yb 0.774 0.850 0.555
Sm 0.863 0.552 0.738
Sm 0.896 0.565 0.805
Sm 0.379 0.392 0.772
Sm 0.346 0.380 0.704
Sm 0.363 0.052 0.738
Sm 0.396 0.063 0.805
Sm 0.879 0.892 0.772
Sm 0.846 0.879 0.704
Eu 0.530 0.777 0.066
Eu 0.414 0.405 0.841
Eu 0.200 0.327 0.404
Eu 0.645 0.144 0.291
Eu 0.972 0.590 0.954
Eu 0.682 0.486 0.366
Eu 0.453 0.417 0.916
Eu 0.569 0.787 0.141
Eu 0.793 0.523 0.593
Eu 0.106 0.302 0.216
Eu 0.274 0.352 0.554
Eu 0.719 0.498 0.443
Eu 0.491 0.765 0.992
Eu 0.255 0.010 0.518
Eu 0.144 0.642 0.291
Eu 0.587 0.129 0.178
Eu 0.811 0.865 0.630
Eu 0.549 0.118 0.104
Eu 0.182 0.986 0.367
Eu 0.953 0.917 0.916
Eu 0.737 0.838 0.480
Eu 0.433 0.075 0.878
Eu 0.292 0.024 0.592
Eu 0.329 0.039 0.668
Eu 0.125 0.969 0.253
Eu 0.218 0.998 0.442
Eu 0.664 0.815 0.329
Eu 0.991 0.263 0.991
Eu 0.829 0.538 0.668
Eu 0.029 0.278 0.066
Yb has 12 neighbours at 3.72–3.93 Å; Sm has 12 neighbours at 3.60–3.86 Å; Eu has 12 neighbours at 3.76–3.93 Å.
Volume 40.26 Å³/atom. Energy +0.8 meV/atom.

S4972, with 54 atoms in the cell that was calculated:
P1; a 10.180, b 13.929, c 15.902, α 96.0, β 95.9, γ 92.6
Yb 0.823 0.658 0.158
Yb 0.998 0.799 0.353
Yb 0.552 0.440 0.353
Yb 0.190 0.352 0.350
Yb 0.087 0.676 0.552
Yb 0.000 0.403 0.553
Yb 0.183 0.145 0.947
Yb 0.732 0.382 0.154
Yb 0.641 0.109 0.153
Yb 0.362 0.893 0.352
Yb 0.903 0.125 0.556
Yb 0.818 0.855 0.552
Yb 0.001 0.002 0.750
Yb 0.544 0.640 0.752
Yb 0.362 0.695 0.952
Yb 0.095 0.875 0.952
Sm 0.183 0.748 0.152
Sm 0.642 0.713 0.357
Sm 0.727 0.586 0.551
Sm 0.085 0.270 0.747
Sm 0.732 0.180 0.749
Sm 0.723 0.978 0.359
Sm 0.552 0.037 0.551
Sm 0.270 0.819 0.752
Eu 0.729 0.783 0.955
Eu 0.547 0.838 0.158
Eu 0.460 0.568 0.154
Eu 0.092 0.477 0.153
Eu 0.910 0.527 0.355
Eu 0.277 0.625 0.352
Eu 0.640 0.308 0.550
Eu 0.365 0.494 0.550
Eu 0.454 0.362 0.748
Eu 0.182 0.548 0.750
Eu 0.817 0.456 0.750
Eu 0.638 0.512 0.954
Eu 0.550 0.235 0.950
Eu 0.273 0.418 0.949
Eu 0.912 0.327 0.948
Eu 0.825 0.054 0.952
Eu 0.372 0.293 0.150
Eu 0.275 0.019 0.151
Eu 0.007 0.203 0.152
Eu 0.916 0.931 0.161
Eu 0.833 0.247 0.353
Eu 0.458 0.163 0.350
Eu 0.263 0.216 0.543
Eu 0.178 0.946 0.548
Eu 0.456 0.768 0.553
Eu 0.363 0.091 0.747
Eu 0.909 0.731 0.751
Eu 0.637 0.912 0.751
Eu 0.454 0.964 0.951
Eu 0.003 0.605 0.954
Yb has 11 or 12 neighbours at 3.71–4.02 Å; Sm has 11 or 12 neighbours at 3.71–3.96 Å; Eu has 11 or 12 neighbours at 3.77–4.02 Å.
Volume 41.24 Å³/atom. Energy +44.1 meV/atom.

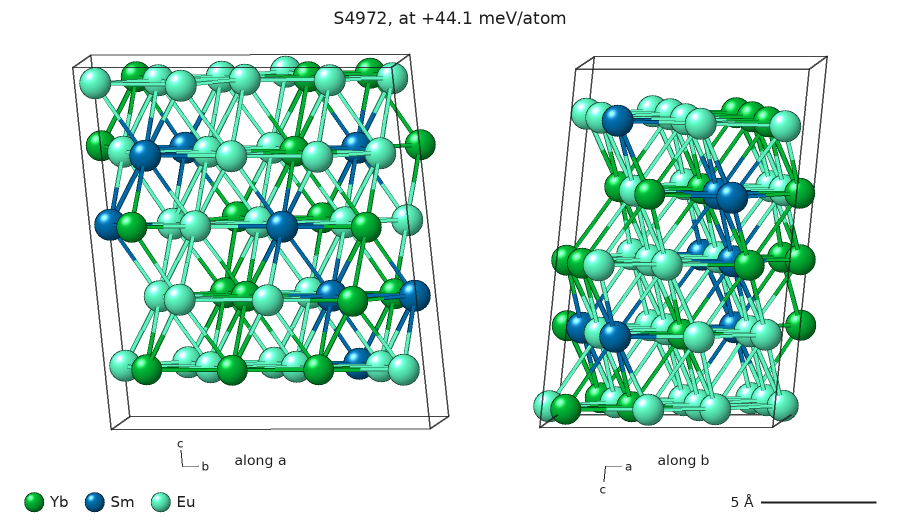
S4972, at +44.1 meV/atom, seen along a (left) and along b (right), with its conventional cell outlined.

S4973, with 54 atoms in the cell that was calculated:
P1; a 11.188, b 14.001, c 15.576, α 100.4, β 110.0, γ 97.8
Yb 0.755 0.869 0.948
Yb 0.742 0.535 0.850
Yb 0.225 0.211 0.401
Yb 0.927 0.753 0.803
Yb 0.934 0.420 0.726
Yb 0.391 0.458 0.069
Yb 0.704 0.242 0.761
Yb 0.929 0.093 0.898
Yb 0.567 0.654 0.998
Yb 0.373 0.153 0.980
Yb 0.609 0.311 0.208
Yb 0.540 0.354 0.910
Yb 0.227 0.565 0.225
Yb 0.780 0.507 0.135
Yb 0.851 0.484 0.424
Yb 0.009 0.365 0.271
Sm 0.540 0.681 0.496
Sm 0.472 0.390 0.623
Sm 0.731 0.553 0.607
Sm 0.173 0.924 0.277
Sm 0.358 0.800 0.390
Sm 0.318 0.485 0.780
Sm 0.093 0.618 0.662
Sm 0.078 0.341 0.558
Eu 0.521 0.681 0.728
Eu 0.802 0.843 0.218
Eu 0.971 0.065 0.161
Eu 0.246 0.543 0.491
Eu 0.448 0.419 0.366
Eu 0.202 0.256 0.131
Eu 0.165 0.943 0.025
Eu 0.458 0.062 0.531
Eu 0.432 0.099 0.269
Eu 0.985 0.711 0.081
Eu 0.970 0.403 0.996
Eu 0.678 0.279 0.498
Eu 0.161 0.602 0.932
Eu 0.695 0.911 0.671
Eu 0.662 0.932 0.402
Eu 0.391 0.787 0.157
Eu 0.897 0.127 0.623
Eu 0.622 0.635 0.292
Eu 0.887 0.774 0.540
Eu 0.023 0.692 0.350
Eu 0.148 0.287 0.853
Eu 0.298 0.186 0.687
Eu 0.060 0.990 0.468
Eu 0.120 0.974 0.757
Eu 0.342 0.808 0.873
Eu 0.288 0.832 0.603
Eu 0.834 0.155 0.340
Eu 0.757 0.213 0.042
Eu 0.526 0.031 0.822
Eu 0.581 0.996 0.095
Yb has 10 to 12 neighbours at 3.41–4.39 Å (uncounted ones from 4.14); Sm has 7 to 11 neighbours at 3.03–4.18 Å (uncounted ones from 3.98); Eu has 9 to 13 neighbours at 3.46–4.45 Å (uncounted ones from 4.06).
Volume 40.80 Å³/atom. Energy +46.3 meV/atom.

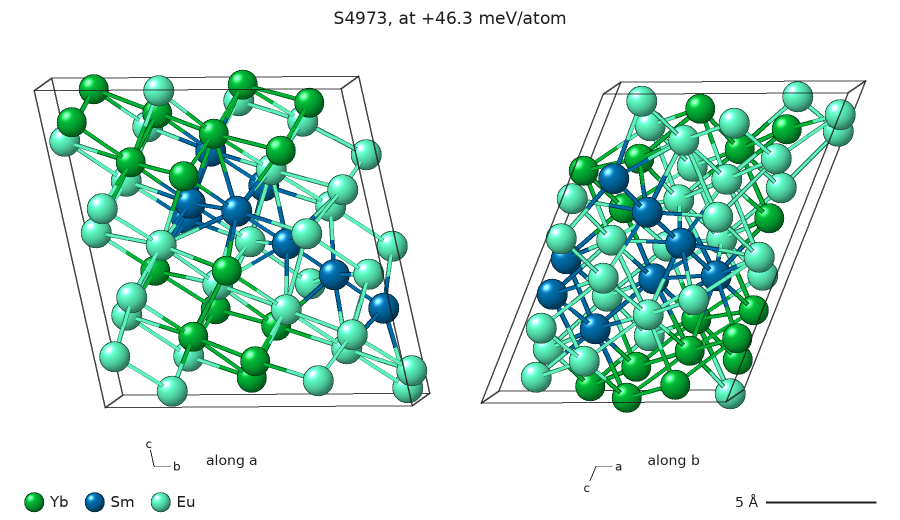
S4973, at +46.3 meV/atom, seen along a (left) and along b (right), with its conventional cell outlined.

S4975, with 54 atoms in the cell that was calculated:
P1; a 10.305, b 15.468, c 15.837, α 103.3, β 103.0, γ 107.4
Yb 0.110 0.524 0.192
Yb 0.090 0.390 0.950
Yb 0.972 0.782 0.074
Yb 0.624 0.522 0.619
Yb 0.782 0.815 0.723
Yb 0.741 0.252 0.461
Yb 0.538 0.075 0.984
Yb 0.044 0.135 0.441
Yb 0.645 0.817 0.118
Yb 0.478 0.399 0.795
Yb 0.071 0.029 0.194
Yb 0.230 0.405 0.574
Yb 0.517 0.692 0.269
Yb 0.786 0.705 0.483
Yb 0.491 0.543 0.021
Yb 0.980 0.536 0.590
Sm 0.517 0.821 0.510
Sm 0.368 0.058 0.374
Sm 0.415 0.221 0.592
Sm 0.783 0.944 0.969
Sm 0.266 0.942 0.531
Sm 0.241 0.666 0.049
Sm 0.369 0.927 0.140
Sm 0.126 0.812 0.680
Eu 0.017 0.221 0.091
Eu 0.003 0.370 0.341
Eu 0.932 0.094 0.829
Eu 0.662 0.094 0.607
Eu 0.834 0.515 0.974
Eu 0.240 0.794 0.286
Eu 0.389 0.554 0.419
Eu 0.329 0.292 0.374
Eu 0.725 0.345 0.117
Eu 0.681 0.233 0.858
Eu 0.697 0.450 0.367
Eu 0.530 0.945 0.749
Eu 0.943 0.871 0.336
Eu 0.925 0.967 0.581
Eu 0.811 0.613 0.218
Eu 0.633 0.672 0.871
Eu 0.379 0.675 0.657
Eu 0.107 0.664 0.437
Eu 0.380 0.808 0.902
Eu 0.435 0.183 0.186
Eu 0.079 0.250 0.697
Eu 0.389 0.424 0.184
Eu 0.342 0.261 0.958
Eu 0.646 0.961 0.363
Eu 0.759 0.102 0.214
Eu 0.820 0.384 0.723
Eu 0.227 0.534 0.808
Eu 0.285 0.083 0.753
Eu 0.979 0.671 0.830
Eu 0.138 0.961 0.939
Yb has 11 to 13 neighbours at 3.51–4.51 Å (uncounted ones from 4.32); Sm has 10 to 12 neighbours at 3.51–4.26 Å (uncounted ones from 4.28); Eu has 9 to 14 neighbours at 3.54–4.55 Å (uncounted ones from 4.25).
Volume 41.18 Å³/atom. Energy +52.4 meV/atom.

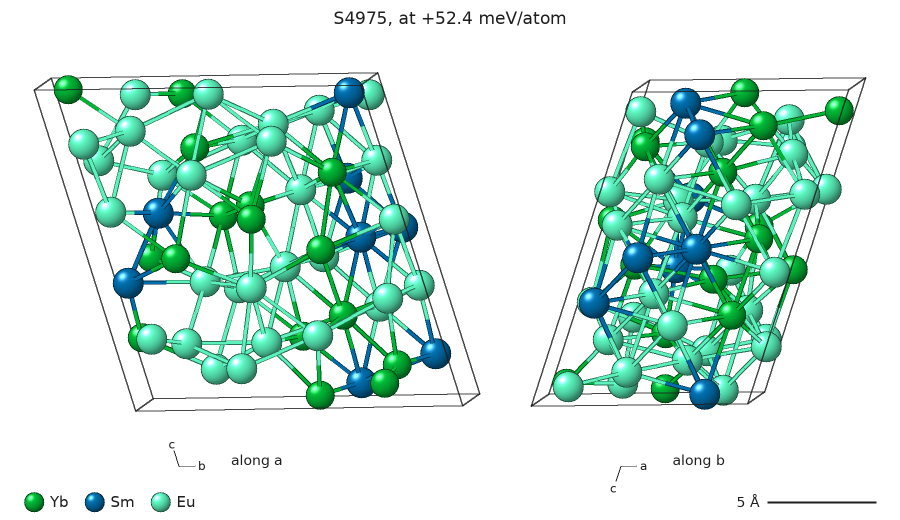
S4975, at +52.4 meV/atom, seen along a (left) and along b (right), with its conventional cell outlined.

The lowest state's formation energy from the elements is 0.021 eV per atom. It lies at +21.2 meV/atom against the lowest mixture of the competing phases that were tried. At 0 K in this potential, Yb8Sm4Eu15 is unstable against decomposition into Sm, Eu and Yb. In this potential, at 100, 200 and 300 K Yb8Sm4Eu15 is unstable, and would split into Eu, Sm and Yb; at 450 K it is within 5 meV/atom of Eu, Sm and Yb, which is taken as too close to call; at 600, 750 and 900 K it would not split into Eu, Sm and Yb.
